# The statistical mechanics of Np4P3Cl7

The nominal charges in Np4P3Cl7 are Np +4, P -3 and Cl -1. This works out the orderings within each of its polymorphs, which polymorph is lowest at each temperature, and whether it would split into other compounds. These energies come from the open learned potential PET-OMat (pet-omat-s v1.0.0), an open potential that learned PBE, not from DFT, and are for static structures at zero pressure. Heights are in meV per atom above the lowest state that the search found. A structure is given by its space group, its conventional cell in Å and degrees, and one atom of each site, with its Wyckoff position and fractional coordinates. Wave vectors and meshes refer to the primitive cell that was calculated, which isn't always the one printed. An atom's neighbours are those within 1.2 times the distance of its nearest, with each distance scaled by the two atoms' covalent radii, and any within the sum of those radii.

## Exchanges

The energy in eV to exchange two atoms and relax, from the cheapest to the dearest exchange tried:
In S1, in a cell of 28 atoms: P with Cl, 1.67 to 2.45.
In S2, in a cell of 42 atoms: P with Cl, 1.64 to 3.43.
In S3, in a cell of 56 atoms: P with Cl, 1.52 to 3.75.
In S4, in a cell of 56 atoms: P with Cl, 2.06 to 3.30.
In S5, in a cell of 56 atoms: P with Cl, 1.57 to 3.89.
In S6, in a cell of 56 atoms: P with Cl, 1.27 to 2.95.
In S7, in a cell of 42 atoms: P with Cl, 1.24 to 4.02.
In S8, in a cell of 42 atoms: P with Cl, 1.55 to 3.82.
In S9, in a cell of 56 atoms: P with Cl, 1.24 to 4.01.
In S10, in a cell of 42 atoms: P with Cl, 1.25 to 2.25.
In S11, in a cell of 56 atoms: P with Cl, 1.96 to 3.93.
In S12, in a cell of 56 atoms: P with Cl, 1.29 to 2.61.

## Competing phases

39 phases of these elements were relaxed in the same potential. They are known or predicted structures, some with an element swapped. The lowest mixture of them with the composition Np4P3Cl7, by shares of the atoms, with formation energies in eV per atom:
0.6667 of NpCl3 (P63/m), -1.7814
0.2500 of NpP2 (I4mm), -0.6995
0.0833 of Np3P4 (I-43d), -0.8313
The mixture's formation energy is -1.4317 and that of the lowest state of Np4P3Cl7 is -1.3574 eV per atom, so the crystal lies 74.3 meV/atom above the mixture at 0 K, without zero-point energy. At 0 K in this potential, Np4P3Cl7 is unstable against decomposition into NpCl3, NpP2 and Np3P4. A competing phase that the list lacks would raise that height.

Other phases, with the space group that each started in, its formation energy in eV per atom and its height in meV per atom above that mixture's plane:
NpCl3 (Cmcm) -1.768, +14
NpP (Fm-3m) -0.906, +24
NpP2 (P21/c) -0.649, +51
NpP2 (Cmce) -0.647, +53
NpP2 (Cc) -0.632, +68
NpCl4 (C2/m) -1.665, +127
NpCl4 (P2/c) -1.647, +145
NpCl4 (I41/amd) -1.630, +162
NpCl4 (I41/a) -1.624, +168
NpP5 (P21/m) -0.275, +194
P (P-1) 0.000, +238
P (P2/c) 0.005, +243
P (Cmce) 0.031, +269
P (Pmna) 0.035, +273
NpCl5 (P-1) -1.470, +329
NpCl5 (P21/c) -1.470, +329
NpCl5 (C2/c) -1.461, +338
NpCl (R-3m) -1.327, +401
NpCl6 (P-3m1) -1.346, +458
Np2P (C2/m) -0.615, +546
NpPCl10 (P-1) -1.097, +587
PCl2 (P-1) -0.589, +713
PCl3 (Pnma) -0.701, +734
PCl3 (P212121) -0.700, +735
PCl3 (P63) -0.700, +735
PCl5 (C2/m) -0.586, +983
PCl5 (Pbcm) -0.585, +984
PCl5 (P4/n) -0.578, +990
PCl7 (P-421m) -0.465, +1170
PCl7 (Pnma) -0.460, +1174
P2Cl13 (P-1) -0.438, +1184
Np (Pnma) 0.000, +1622
Np (P4/nmm) 0.028, +1650
Cl2 (Cmce) 0.000, +1834
Cl2 (P42/ncm) 0.017, +1851
Np (Im-3m) 0.372, +1994

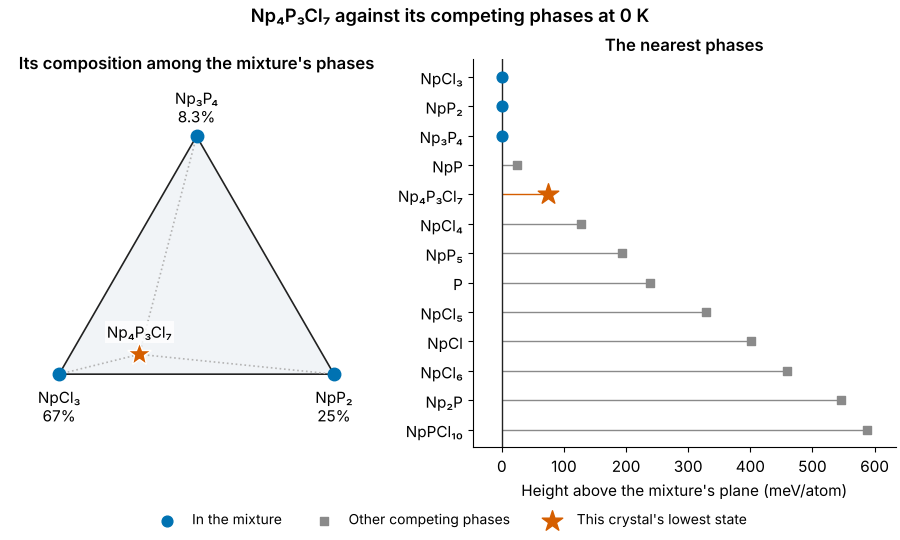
At 0 K the lowest state of Np4P3Cl7 lies 74.3 meV/atom above the lowest mixture of the competing phases that were tried, which by shares of the atoms is 67% NpCl3, 25% NpP2 and 8.3% Np3P4. On the right, the lowest form of each nearby phase is set against a plane through the mixture's energies.

## The polymorphs against temperature

A polymorph is one ordered structure, or one framework with all its orderings, and states of nearly the same structure count as one. Its free energy is its static energy, with the free energy of its own orderings if it has any, plus harmonic vibrations, which for a framework are interpolated between those of up to three orderings. The symmetry copies of a framework's lowest ordering don't count as entropy in it. Polymorphs don't mix: at each temperature the crystal takes the one of lowest free energy. The harmonic estimate flatters floppy frameworks, above all when hot, and knows nothing of melting. Orderings are worked out for only a few frameworks at most, so any other polymorph has no entropy of mixing, and its free energy is an upper bound.

The polymorphs in order of free energy at 300 K, with the space group (at a tolerance of its own, so it can differ from the other tables') and the volume in Å³/atom of the lowest state, and the energy in meV per atom above the products: static, and then the free energy at 100, 300, 600 and 900 K:
S2, P1, 32.30: +75.5; +72.4, +66.5, +57.6, +60.3
S1, C2/m, 25.76: +74.3; +72.0, +68.1, +62.0, +67.6
S7, P1, 31.32: +78.2; +75.0, +69.0, +59.9, +62.5
S3, P1, 27.40: +76.0; +73.9, +69.3, +62.4, +67.2
S8, P1, 31.47: +78.4; +75.4, +69.5, +60.6, +63.5
S5, P1, 28.89: +77.5; +75.3, +70.4, +63.2, +67.8
S6, P1, 30.41: +77.7; +75.5, +70.6, +63.4, +67.9
S9, P1, 33.50: +78.5; +76.3, +71.4, +64.0, +68.4
S20, P1, 32.05: +82.0; +78.5, +71.5, +61.0, +62.2
S12, P1, 33.74: +78.9; +76.7, +71.7, +64.3, +68.5
S11, Pm, 33.89: +78.7; +76.5, +71.7, +64.5, +69.1
S18, P1, 31.96: +81.1; +78.0, +71.8, +62.4, +64.8
S10, P1, 29.25: +78.7; +76.6, +72.1, +65.4, +70.5
S14, P1, 28.65: +80.3; +77.5, +72.1, +63.9, +67.4
S21, P1, 32.51: +82.2; +78.8, +72.2, +62.0, +63.6
S19, P1, 31.70: +81.8; +78.6, +72.4, +63.0, +65.2
S28, P1, 31.93: +85.2; +81.7, +74.8, +64.2, +65.4
S27, P1, 31.65: +85.0; +81.7, +75.1, +65.2, +66.9
S38, P1, 32.71: +88.1; +84.4, +77.0, +65.9, +66.5
S287, P1, 32.01: +109.5; +103.7, +93.6, +78.0, +74.0 (soft modes, so its free energy is rough)

Would Np4P3Cl7 split into other compounds? At each temperature in K, its lowest polymorph, that polymorph's free energy in meV per atom above the products', so that it splits where this is positive, and the reaction:
0 (static): S1, +74.3; 6 Np4P3Cl7 → 14 NpCl3 + 7 NpP2 + Np3P4
100: S1, +72.0; 6 Np4P3Cl7 → 14 NpCl3 + 7 NpP2 + Np3P4
200: S2, +69.5; 6 Np4P3Cl7 → 14 NpCl3 + 7 NpP2 + Np3P4
300: S2, +66.5; 6 Np4P3Cl7 → 14 NpCl3 + 7 NpP2 + Np3P4
450: S2, +62.0; 6 Np4P3Cl7 → 14 NpCl3 + 7 NpP2 + Np3P4
600: S2, +57.6; 6 Np4P3Cl7 → 14 NpCl3 + 7 NpP2 + Np3P4
750: S2, +53.4; 6 Np4P3Cl7 → 7 NpP2 + Np3P4 + 14 NpCl3
900: S2, +60.3; 4 Np4P3Cl7 → 3 Np3P4 + 7 NpCl4 (gas)

Warning: the gases allowed as products lack phosphorus vapour, so when hot the heights may be too low and the products may differ.

In this potential, at 100, 200, 300, 450, 600 and 750 K Np4P3Cl7 is unstable, and would split into Np3P4, NpCl3 and NpP2; at 900 K it is unstable, and would split into Np3P4 and NpCl4 gas. The products are the lowest mixture of the competing phases at each temperature, as ordered harmonic solids or ideal gases at 1 bar. There are no liquids, so a temperature at which a gas appears is rough. They form no solid solutions, which flatters a hot crystal. Nothing here says how fast it would split. Among the products at 0 K, NpP2 and Np3P4 came from a known structure with an element swapped.

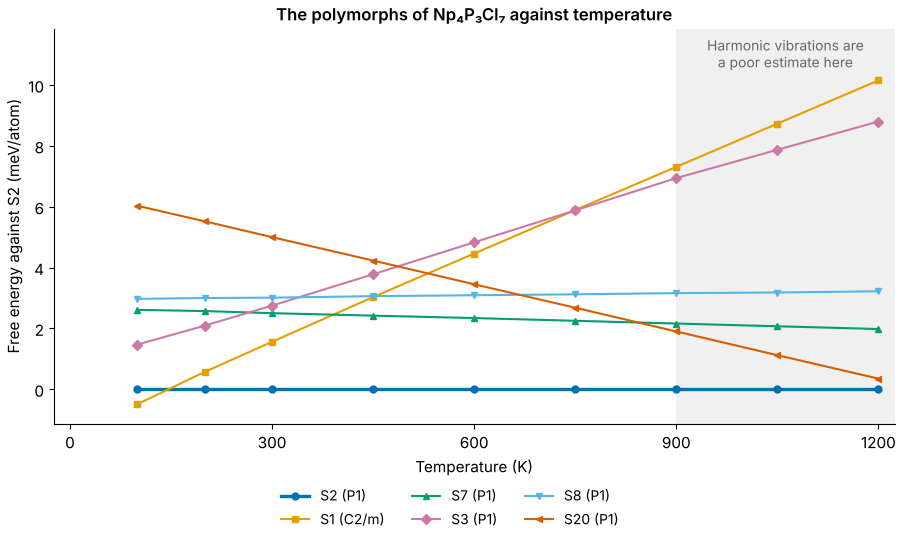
The free energies of the 6 polymorphs that come nearest to the lowest at some temperature up to 900 K, each with harmonic vibrations and any orderings of its own. The lowest is S1 at 100 K and S2 from 200 to 900 K. The next is S1 at 300 K, 1.6 meV/atom higher, and S20 at 900 K, 1.9 meV/atom higher.

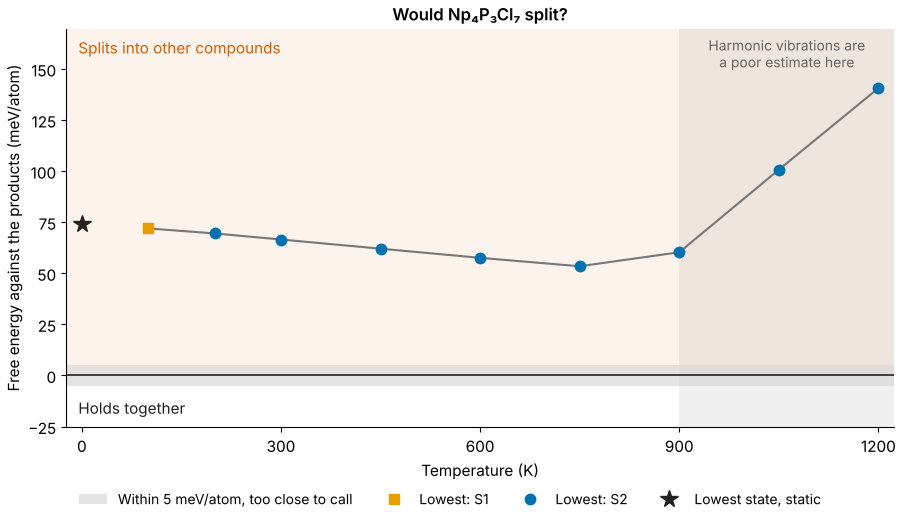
The free energy of the lowest polymorph against the lowest products at each temperature, in the learned potential with harmonic vibrations on both sides. It lies at +66.5 meV/atom at 300 K and +60.3 at 900 K. The products are Np3P4, NpCl3 and NpP2 at 300 K, and Np3P4 and NpCl4 gas at 900 K. They form no solid solutions, and nothing is allowed to melt.
